# The orderings of MgGa2Ge20 on framework F3

MgGa2Ge20 is treated as an alloy, with no charges. This lists ways in which its elements can be arranged on one framework, each relaxed, atoms and cell together. These energies come from a learned interatomic potential, not from DFT, and are for static structures at zero pressure.

Framework F3 was taken from state S35. In its cell of 46 atoms, Ga and Ge share sites, which gives 135751 arrangements. With the shared sites taken as alike it has space group P-6m2, and 12 symmetry operations map the cell on itself. 955 distinct ones were relaxed. A lattice cluster expansion proposed most of them, by importance sampling, but every energy is the potential's own. In 266 the atoms left the framework as they relaxed.

The mean cell, in Å and degrees: a 3.991, b 3.995, c 75.305, α 90.3, β 89.8, γ 120.0
Its other atoms, in fractional coordinates:
Mg 0.657 0.338 0.500
Mg 0.331 0.618 0.000
The shared sites:
1 0.025 0.010 0.167
2 0.025 0.016 0.255
3 0.690 0.353 0.331
4 0.022 0.024 0.386
5 0.351 0.695 0.475
6 0.643 0.303 0.570
7 0.307 0.628 0.525
8 0.689 0.361 0.430
9 0.355 0.689 0.375
10 0.683 0.360 0.462
11 0.022 0.026 0.418
12 0.639 0.295 0.538
13 0.976 0.974 0.614
14 0.976 0.971 0.581
15 0.692 0.343 0.156
16 0.025 0.017 0.287
17 0.309 0.641 0.625
18 0.358 0.681 0.244
19 0.358 0.680 0.211
20 0.025 0.012 0.200
21 0.357 0.688 0.342
22 0.691 0.352 0.298
23 0.643 0.312 0.669
24 0.977 0.987 0.746
25 0.978 0.997 0.833
26 0.312 0.670 0.888
27 0.639 0.340 0.977
28 0.029 0.004 0.068
29 0.696 0.332 0.023
30 0.977 0.007 0.932
31 0.645 0.335 0.877
32 0.973 0.005 0.965
33 0.310 0.672 0.921
34 0.027 0.998 0.035
35 0.360 0.673 0.112
36 0.362 0.671 0.079
37 0.311 0.645 0.657
38 0.311 0.659 0.790
39 0.693 0.340 0.123
40 0.310 0.654 0.757
41 0.977 0.983 0.713
42 0.644 0.316 0.702
43 0.645 0.332 0.845
44 0.977 0.993 0.801

Each line gives the elements on the shared sites in that order, the space group before relaxing if it isn't P1, the number of arrangements that symmetry makes the same as this one, the relaxed volume in Å³/atom, and the energy in meV per atom above the lowest state of MgGa2Ge20 that the search found. These are the 100 lowest of the 955, in no order.

Ge Ge Ge Ge Ge Ge Ge Ga Ge Ge Ge Ge Ge Ge Ge Ge Ge Ge Ge Ge Ge Ge Ge Ge Ge Ge Ga Ge Ge Ge Ge Ga Ge Ga Ge Ge Ge Ge Ge Ge Ge Ge Ge Ge, P3m1, ×2, 22.36, +17.0
Ge Ge Ge Ge Ge Ge Ge Ge Ge Ga Ge Ge Ge Ge Ge Ge Ge Ge Ge Ge Ge Ge Ge Ge Ge Ge Ge Ge Ga Ge Ge Ga Ge Ga Ge Ge Ge Ge Ge Ge Ge Ge Ge Ge, P3m1, ×2, 22.34, +14.4
Ge Ge Ge Ge Ge Ga Ge Ge Ge Ge Ge Ga Ge Ge Ge Ge Ge Ge Ge Ge Ge Ge Ge Ge Ge Ge Ge Ge Ge Ge Ge Ga Ge Ga Ge Ge Ge Ge Ge Ge Ge Ge Ge Ge, P3m1, ×2, 22.25, +14.7, left the framework
Ge Ge Ge Ge Ge Ge Ge Ge Ge Ge Ge Ge Ge Ge Ge Ge Ge Ge Ge Ge Ge Ge Ge Ge Ge Ga Ge Ge Ga Ge Ge Ga Ge Ga Ge Ge Ge Ge Ge Ge Ge Ge Ge Ge, P3m1, ×2, 22.46, +22.0
Ge Ge Ge Ge Ge Ge Ge Ge Ge Ga Ge Ge Ge Ge Ge Ge Ge Ge Ge Ge Ge Ge Ge Ge Ge Ge Ge Ge Ge Ga Ge Ga Ge Ga Ge Ge Ge Ge Ge Ge Ge Ge Ge Ge, P3m1, ×2, 22.39, +20.1
Ge Ge Ge Ge Ge Ge Ge Ge Ge Ga Ge Ge Ge Ge Ge Ge Ge Ge Ge Ge Ge Ge Ge Ge Ge Ge Ge Ge Ge Ge Ge Ga Ge Ga Ge Ge Ge Ge Ge Ge Ga Ge Ge Ge, P3m1, ×2, 22.38, +21.3
Ge Ge Ge Ge Ge Ge Ge Ge Ge Ge Ge Ge Ge Ge Ge Ge Ge Ge Ge Ge Ge Ge Ge Ge Ge Ge Ga Ge Ge Ge Ge Ga Ga Ga Ge Ge Ge Ge Ge Ge Ge Ge Ge Ge, P3m1, ×2, 22.46, +22.5
Ge Ge Ge Ge Ge Ge Ge Ge Ge Ge Ge Ga Ge Ge Ge Ge Ge Ge Ge Ge Ge Ge Ge Ge Ge Ge Ga Ge Ge Ge Ge Ge Ge Ga Ge Ge Ge Ge Ge Ge Ge Ge Ge Ga, P3m1, ×2, 22.57, +20.6
Ge Ge Ge Ge Ge Ge Ge Ge Ge Ge Ge Ge Ge Ge Ge Ge Ge Ge Ge Ge Ge Ge Ge Ga Ge Ge Ga Ge Ge Ge Ge Ga Ge Ga Ge Ge Ge Ge Ge Ge Ge Ge Ge Ge, P3m1, ×2, 22.45, +21.5
Ge Ge Ge Ge Ge Ge Ga Ge Ge Ga Ge Ge Ge Ge Ge Ge Ge Ge Ge Ge Ge Ge Ge Ge Ge Ge Ga Ge Ge Ge Ge Ge Ge Ga Ge Ge Ge Ge Ge Ge Ge Ge Ge Ge, P3m1, ×2, 22.36, +11.9
Ge Ge Ge Ge Ge Ga Ge Ge Ge Ge Ge Ga Ge Ge Ge Ge Ge Ge Ge Ge Ge Ge Ge Ge Ge Ge Ga Ge Ge Ge Ge Ge Ge Ga Ge Ge Ge Ge Ge Ge Ge Ge Ge Ge, P3m1, ×2, 22.23, +16.0, left the framework
Ge Ge Ge Ge Ge Ge Ge Ge Ge Ge Ge Ge Ge Ge Ge Ge Ge Ge Ga Ge Ge Ge Ge Ge Ge Ge Ge Ge Ga Ge Ge Ga Ge Ga Ge Ge Ge Ge Ge Ge Ge Ge Ge Ge, P3m1, ×2, 22.46, +21.4
Ge Ge Ge Ga Ge Ge Ge Ge Ge Ge Ge Ge Ge Ge Ge Ge Ge Ge Ge Ge Ge Ge Ge Ge Ge Ge Ge Ge Ga Ge Ge Ga Ge Ga Ge Ge Ge Ge Ge Ge Ge Ge Ge Ge, P3m1, ×2, 22.45, +20.5
Ge Ge Ge Ge Ge Ge Ga Ge Ge Ga Ge Ge Ge Ge Ge Ge Ge Ge Ge Ge Ge Ge Ge Ge Ge Ge Ge Ge Ge Ge Ge Ga Ge Ga Ge Ge Ge Ge Ge Ge Ge Ge Ge Ge, P3m1, ×2, 22.37, +10.6
Ge Ge Ge Ge Ge Ge Ge Ge Ge Ge Ge Ge Ge Ge Ge Ge Ge Ge Ge Ge Ge Ge Ge Ge Ge Ge Ge Ge Ga Ge Ge Ga Ge Ga Ga Ge Ge Ge Ge Ge Ge Ge Ge Ge, P3m1, ×2, 22.47, +22.3
Ge Ge Ge Ge Ge Ge Ge Ge Ge Ge Ge Ga Ge Ge Ge Ge Ge Ge Ge Ge Ge Ge Ge Ge Ge Ge Ge Ge Ge Ge Ge Ga Ge Ga Ge Ge Ge Ge Ge Ge Ge Ge Ge Ga, P3m1, ×2, 22.59, +19.6
Ge Ge Ge Ge Ge Ge Ge Ge Ge Ge Ge Ge Ge Ge Ge Ge Ge Ge Ge Ge Ge Ge Ge Ge Ge Ge Ga Ge Ga Ge Ge Ga Ge Ga Ge Ge Ge Ge Ge Ge Ge Ge Ge Ge, P-6m2, ×1, 22.45, +20.8
Ge Ge Ge Ge Ge Ge Ge Ge Ge Ge Ge Ge Ga Ge Ge Ge Ge Ge Ge Ge Ge Ge Ge Ge Ge Ge Ge Ge Ga Ge Ge Ga Ge Ga Ge Ge Ge Ge Ge Ge Ge Ge Ge Ge, P3m1, ×2, 22.45, +20.5
Ge Ge Ge Ge Ge Ge Ge Ge Ge Ga Ge Ge Ge Ge Ge Ge Ge Ge Ge Ge Ge Ga Ge Ge Ge Ge Ge Ge Ge Ge Ge Ga Ge Ga Ge Ge Ge Ge Ge Ge Ge Ge Ge Ge, P3m1, ×2, 22.38, +21.2
Ge Ge Ge Ge Ge Ge Ge Ge Ge Ga Ge Ge Ge Ge Ge Ge Ge Ge Ge Ge Ge Ge Ge Ge Ge Ge Ge Ge Ge Ge Ge Ga Ga Ga Ge Ge Ge Ge Ge Ge Ge Ge Ge Ge, P3m1, ×2, 22.39, +20.4
Ge Ge Ge Ge Ge Ge Ge Ge Ge Ga Ge Ge Ge Ge Ge Ge Ge Ge Ge Ge Ge Ge Ge Ge Ge Ge Ge Ge Ge Ge Ga Ga Ge Ga Ge Ge Ge Ge Ge Ge Ge Ge Ge Ge, P3m1, ×2, 22.38, +21.1
Ge Ge Ge Ge Ge Ge Ge Ge Ge Ga Ge Ge Ge Ge Ge Ge Ge Ge Ge Ge Ge Ge Ge Ga Ge Ge Ge Ge Ge Ge Ge Ga Ge Ga Ge Ge Ge Ge Ge Ge Ge Ge Ge Ge, P3m1, ×2, 22.38, +21.1
Ge Ge Ge Ge Ge Ge Ge Ge Ge Ge Ge Ga Ge Ge Ge Ge Ge Ge Ge Ge Ge Ge Ge Ge Ge Ge Ge Ge Ge Ge Ge Ga Ge Ga Ge Ge Ge Ge Ge Ge Ge Ge Ga Ge, P3m1, ×2, 22.59, +19.9
Ge Ge Ge Ge Ge Ge Ge Ge Ge Ge Ge Ge Ge Ge Ge Ge Ge Ge Ge Ge Ga Ge Ge Ge Ge Ge Ge Ge Ga Ge Ge Ga Ge Ga Ge Ge Ge Ge Ge Ge Ge Ge Ge Ge, P3m1, ×2, 22.45, +21.3
Ge Ge Ge Ge Ge Ge Ga Ge Ge Ga Ge Ge Ge Ge Ge Ge Ge Ge Ge Ge Ge Ge Ge Ge Ge Ge Ge Ge Ga Ge Ge Ga Ge Ge Ge Ge Ge Ge Ge Ge Ge Ge Ge Ge, P3m1, ×2, 22.35, +11.9
Ge Ge Ge Ga Ge Ge Ge Ge Ge Ga Ge Ge Ge Ge Ge Ge Ge Ge Ge Ge Ge Ge Ge Ge Ge Ge Ge Ge Ge Ge Ge Ga Ge Ga Ge Ge Ge Ge Ge Ge Ge Ge Ge Ge, P3m1, ×2, 22.38, +20.6
Ge Ge Ge Ge Ge Ge Ge Ge Ge Ga Ge Ge Ge Ge Ge Ge Ge Ge Ge Ge Ge Ge Ge Ge Ge Ge Ge Ga Ga Ge Ge Ga Ge Ge Ge Ge Ge Ge Ge Ge Ge Ge Ge Ge, P3m1, ×2, 22.36, +18.3
Ge Ge Ge Ge Ge Ge Ge Ge Ge Ge Ge Ge Ge Ge Ge Ge Ge Ge Ge Ge Ge Ge Ge Ge Ge Ge Ga Ge Ge Ge Ge Ga Ge Ga Ge Ge Ge Ge Ga Ge Ge Ge Ge Ge, P3m1, ×2, 22.46, +22.2
Ge Ge Ge Ge Ga Ge Ga Ge Ge Ge Ge Ge Ge Ge Ge Ge Ge Ge Ge Ge Ge Ge Ge Ge Ge Ge Ge Ge Ge Ge Ge Ga Ge Ga Ge Ge Ge Ge Ge Ge Ge Ge Ge Ge, P-6m2, ×1, 22.37, +13.0
Ge Ge Ge Ge Ge Ge Ga Ge Ge Ge Ge Ge Ge Ge Ge Ge Ge Ge Ge Ge Ge Ge Ge Ge Ge Ge Ge Ge Ga Ge Ge Ga Ge Ga Ge Ge Ge Ge Ge Ge Ge Ge Ge Ge, P3m1, ×2, 22.32, +17.5
Ge Ge Ge Ge Ge Ge Ge Ge Ge Ga Ge Ge Ge Ge Ge Ge Ge Ge Ge Ge Ge Ge Ge Ge Ge Ge Ga Ge Ge Ge Ge Ga Ge Ga Ge Ge Ge Ge Ge Ge Ge Ge Ge Ge, P3m1, ×2, 22.34, +14.4
Ge Ge Ge Ge Ge Ge Ge Ge Ga Ge Ge Ge Ge Ge Ge Ge Ge Ge Ge Ge Ge Ge Ge Ge Ge Ge Ge Ge Ga Ge Ge Ga Ge Ga Ge Ge Ge Ge Ge Ge Ge Ge Ge Ge, P3m1, ×2, 22.45, +21.2
Ge Ge Ge Ge Ge Ge Ge Ge Ge Ge Ge Ge Ge Ge Ge Ge Ge Ge Ge Ge Ge Ge Ge Ge Ge Ge Ge Ge Ga Ge Ge Ga Ga Ga Ge Ge Ge Ge Ge Ge Ge Ge Ge Ge, P3m1, ×2, 22.46, +22.6
Ge Ge Ge Ge Ge Ge Ge Ge Ge Ge Ge Ge Ge Ge Ge Ge Ge Ge Ge Ge Ge Ga Ge Ge Ge Ge Ge Ge Ga Ge Ge Ga Ge Ga Ge Ge Ge Ge Ge Ge Ge Ge Ge Ge, P3m1, ×2, 22.46, +21.6
Ge Ge Ge Ge Ge Ge Ge Ge Ge Ge Ge Ga Ge Ge Ga Ge Ge Ge Ge Ge Ge Ge Ge Ge Ge Ge Ge Ge Ge Ge Ge Ga Ge Ga Ge Ge Ge Ge Ge Ge Ge Ge Ge Ge, P3m1, ×2, 22.59, +19.8
Ge Ge Ge Ge Ge Ge Ge Ge Ge Ge Ge Ge Ge Ge Ge Ge Ge Ge Ge Ga Ge Ge Ge Ge Ge Ge Ge Ge Ga Ge Ge Ga Ge Ga Ge Ge Ge Ge Ge Ge Ge Ge Ge Ge, P3m1, ×2, 22.46, +21.5
Ge Ge Ge Ge Ge Ge Ge Ge Ge Ge Ge Ge Ge Ge Ge Ge Ge Ge Ga Ge Ge Ge Ge Ge Ge Ge Ga Ge Ge Ge Ge Ga Ge Ga Ge Ge Ge Ge Ge Ge Ge Ge Ge Ge, P3m1, ×2, 22.46, +21.4
Ge Ge Ge Ge Ge Ge Ge Ge Ge Ge Ge Ga Ge Ge Ge Ge Ga Ge Ge Ge Ge Ge Ge Ge Ge Ge Ga Ge Ge Ge Ge Ge Ge Ga Ge Ge Ge Ge Ge Ge Ge Ge Ge Ge, P3m1, ×2, 22.36, +22.5
Ge Ge Ge Ge Ga Ge Ge Ge Ge Ge Ge Ge Ge Ge Ge Ge Ge Ge Ge Ge Ge Ge Ge Ge Ge Ge Ge Ge Ga Ge Ge Ga Ge Ga Ge Ge Ge Ge Ge Ge Ge Ge Ge Ge, P3m1, ×2, 22.43, +20.7
Ge Ge Ga Ge Ge Ge Ge Ge Ge Ga Ge Ge Ge Ge Ge Ge Ge Ge Ge Ge Ge Ge Ge Ge Ge Ge Ge Ge Ga Ge Ge Ga Ge Ge Ge Ge Ge Ge Ge Ge Ge Ge Ge Ge, P3m1, ×2, 22.36, +22.6
Ge Ge Ge Ge Ge Ge Ga Ge Ge Ga Ge Ge Ge Ge Ge Ge Ge Ge Ge Ge Ge Ge Ge Ge Ge Ge Ga Ge Ga Ge Ge Ge Ge Ge Ge Ge Ge Ge Ge Ge Ge Ge Ge Ge, P3m1, ×2, 22.34, +16.4
Ge Ge Ge Ge Ge Ge Ge Ge Ge Ga Ge Ge Ge Ge Ge Ge Ge Ge Ga Ge Ge Ge Ge Ge Ge Ge Ga Ge Ge Ge Ge Ge Ge Ga Ge Ge Ge Ge Ge Ge Ge Ge Ge Ge, P3m1, ×2, 22.37, +22.4
Ge Ge Ge Ge Ge Ge Ge Ge Ge Ga Ge Ge Ge Ge Ge Ge Ge Ge Ge Ge Ge Ge Ge Ge Ge Ga Ge Ge Ge Ge Ge Ga Ge Ga Ge Ge Ge Ge Ge Ge Ge Ge Ge Ge, P3m1, ×2, 22.39, +20.7
Ge Ge Ge Ge Ge Ga Ge Ge Ge Ge Ge Ga Ge Ge Ge Ge Ge Ge Ge Ge Ge Ge Ge Ge Ge Ge Ge Ge Ga Ge Ge Ga Ge Ge Ge Ge Ge Ge Ge Ge Ge Ge Ge Ge, P3m1, ×2, 22.22, +15.9, left the framework
Ge Ge Ge Ge Ge Ge Ge Ge Ge Ge Ga Ga Ge Ge Ge Ge Ge Ge Ge Ge Ge Ge Ge Ge Ge Ge Ge Ge Ge Ge Ge Ga Ge Ga Ge Ge Ge Ge Ge Ge Ge Ge Ge Ge, P3m1, ×2, 22.37, +20.8
Ge Ge Ge Ge Ge Ge Ge Ga Ge Ga Ge Ge Ge Ge Ge Ge Ge Ge Ge Ge Ge Ge Ge Ge Ge Ge Ga Ge Ga Ge Ge Ge Ge Ge Ge Ge Ge Ge Ge Ge Ge Ge Ge Ge, P3m1, ×2, 22.23, +22.6, left the framework
Ge Ge Ge Ge Ge Ge Ge Ge Ge Ge Ge Ga Ge Ge Ge Ge Ge Ge Ge Ge Ge Ge Ge Ge Ge Ge Ga Ge Ge Ge Ge Ge Ge Ga Ge Ga Ge Ge Ge Ge Ge Ge Ge Ge, P3m1, ×2, 22.58, +21.3
Ge Ge Ge Ge Ge Ge Ge Ge Ge Ge Ge Ge Ge Ge Ge Ge Ge Ge Ge Ge Ge Ge Ge Ge Ge Ge Ga Ge Ge Ga Ge Ge Ga Ga Ge Ge Ge Ge Ge Ge Ge Ge Ge Ge, P3m1, ×2, 22.49, +21.2
Ge Ge Ge Ge Ge Ge Ge Ge Ge Ga Ga Ge Ge Ge Ge Ge Ge Ge Ge Ge Ge Ge Ge Ge Ge Ge Ge Ge Ge Ge Ge Ga Ge Ga Ge Ge Ge Ge Ge Ge Ge Ge Ge Ge, P3m1, ×2, 22.38, +21.8
Ge Ge Ge Ge Ge Ga Ge Ge Ge Ge Ge Ge Ge Ge Ge Ge Ge Ge Ge Ge Ge Ge Ge Ge Ge Ge Ga Ge Ge Ge Ge Ge Ga Ga Ge Ge Ge Ge Ge Ge Ge Ge Ge Ge, P3m1, ×2, 22.37, +22.6
Ga Ge Ge Ge Ge Ge Ge Ge Ge Ga Ge Ge Ge Ge Ge Ge Ge Ge Ge Ge Ge Ge Ge Ge Ge Ge Ge Ge Ge Ge Ge Ga Ge Ga Ge Ge Ge Ge Ge Ge Ge Ge Ge Ge, P3m1, ×2, 22.38, +21.3
Ge Ge Ge Ge Ga Ga Ge Ge Ge Ge Ge Ge Ge Ge Ge Ge Ge Ge Ge Ge Ge Ge Ge Ge Ge Ge Ge Ge Ge Ge Ge Ga Ge Ga Ge Ge Ge Ge Ge Ge Ge Ge Ge Ge, P3m1, ×2, 22.43, +20.7
Ge Ge Ge Ge Ge Ge Ge Ge Ge Ge Ge Ga Ge Ge Ge Ge Ge Ge Ge Ge Ge Ge Ge Ge Ge Ga Ge Ge Ge Ge Ge Ga Ge Ga Ge Ge Ge Ge Ge Ge Ge Ge Ge Ge, P3m1, ×2, 22.59, +19.4
Ge Ge Ge Ge Ge Ge Ge Ge Ge Ge Ge Ga Ge Ge Ge Ge Ge Ge Ge Ge Ge Ge Ge Ge Ge Ge Ge Ge Ge Ge Ge Ga Ge Ga Ge Ge Ga Ge Ge Ge Ge Ge Ge Ge, P3m1, ×2, 22.38, +21.0
Ge Ge Ge Ge Ge Ge Ge Ge Ge Ge Ge Ge Ge Ge Ge Ge Ge Ge Ge Ge Ge Ge Ga Ge Ge Ge Ga Ge Ge Ge Ge Ga Ge Ga Ge Ge Ge Ge Ge Ge Ge Ge Ge Ge, P3m1, ×2, 22.45, +21.6
Ge Ge Ge Ge Ge Ge Ge Ge Ge Ga Ge Ga Ge Ge Ge Ge Ge Ge Ge Ge Ge Ge Ge Ge Ge Ge Ge Ge Ge Ge Ge Ga Ge Ga Ge Ge Ge Ge Ge Ge Ge Ge Ge Ge, P-6m2, ×1, 22.35, +10.5
Ge Ge Ge Ge Ge Ga Ge Ge Ge Ge Ge Ge Ge Ge Ge Ge Ge Ge Ge Ge Ge Ge Ge Ge Ge Ge Ge Ge Ge Ga Ge Ga Ge Ga Ge Ge Ge Ge Ge Ge Ge Ge Ge Ge, P3m1, ×2, 22.40, +22.6
Ge Ge Ge Ge Ge Ge Ge Ge Ge Ga Ge Ge Ge Ge Ge Ge Ge Ge Ge Ge Ge Ge Ge Ge Ge Ge Ge Ge Ge Ge Ge Ga Ge Ga Ge Ge Ge Ge Ge Ga Ge Ge Ge Ge, P3m1, ×2, 22.38, +20.8
Ge Ge Ge Ge Ge Ga Ge Ge Ge Ge Ge Ge Ge Ge Ge Ge Ge Ge Ge Ge Ge Ge Ge Ge Ge Ge Ga Ge Ga Ge Ge Ga Ge Ge Ge Ge Ge Ge Ge Ge Ge Ge Ge Ge, P3m1, ×2, 22.36, +22.2
Ge Ge Ge Ge Ge Ga Ge Ga Ge Ge Ge Ge Ge Ge Ge Ge Ge Ge Ge Ge Ge Ge Ge Ge Ge Ge Ge Ge Ge Ge Ge Ga Ge Ga Ge Ge Ge Ge Ge Ge Ge Ge Ge Ge, P-6m2, ×1, 22.46, +22.3
Ge Ge Ge Ge Ge Ge Ge Ge Ge Ge Ga Ge Ge Ge Ge Ge Ge Ge Ge Ge Ge Ge Ge Ge Ge Ge Ga Ge Ge Ge Ge Ga Ge Ga Ge Ge Ge Ge Ge Ge Ge Ge Ge Ge, P3m1, ×2, 22.43, +20.6
Ge Ge Ge Ge Ge Ga Ge Ge Ge Ge Ge Ge Ge Ge Ge Ge Ge Ge Ge Ge Ge Ge Ge Ge Ge Ge Ga Ge Ge Ga Ge Ge Ge Ga Ge Ge Ge Ge Ge Ge Ge Ge Ge Ge, P3m1, ×2, 22.37, +20.8
Ga Ge Ge Ge Ge Ge Ge Ge Ge Ge Ge Ge Ge Ge Ge Ge Ge Ge Ge Ge Ge Ge Ge Ge Ge Ge Ga Ge Ge Ge Ge Ga Ge Ga Ge Ge Ge Ge Ge Ge Ge Ge Ge Ge, P3m1, ×2, 22.46, +21.9
Ge Ge Ge Ge Ge Ga Ga Ge Ge Ge Ge Ge Ge Ge Ge Ge Ge Ge Ge Ge Ge Ge Ge Ge Ge Ge Ge Ge Ge Ge Ge Ga Ge Ga Ge Ge Ge Ge Ge Ge Ge Ge Ge Ge, P3m1, ×2, 22.46, +20.9
Ge Ge Ge Ge Ge Ge Ge Ge Ge Ge Ge Ge Ge Ge Ge Ge Ge Ge Ge Ge Ge Ge Ge Ge Ge Ge Ge Ge Ga Ge Ge Ga Ge Ga Ge Ge Ge Ge Ge Ge Ge Ge Ge Ga, P3m1, ×2, 22.45, +21.5
Ge Ge Ge Ge Ge Ga Ge Ge Ge Ge Ge Ge Ge Ge Ge Ge Ge Ge Ge Ge Ge Ge Ge Ge Ge Ge Ga Ge Ga Ge Ge Ge Ge Ga Ge Ge Ge Ge Ge Ge Ge Ge Ge Ge, P3m1, ×2, 22.35, +22.2
Ge Ge Ge Ge Ge Ge Ge Ge Ge Ge Ge Ge Ge Ge Ga Ge Ge Ge Ge Ge Ge Ge Ge Ge Ge Ge Ga Ge Ge Ge Ge Ga Ge Ga Ge Ge Ge Ge Ge Ge Ge Ge Ge Ge, P3m1, ×2, 22.46, +21.8
Ge Ge Ge Ge Ge Ge Ge Ge Ge Ge Ge Ga Ge Ge Ge Ge Ge Ge Ga Ge Ge Ge Ge Ge Ge Ge Ge Ge Ge Ge Ge Ga Ge Ga Ge Ge Ge Ge Ge Ge Ge Ge Ge Ge, P3m1, ×2, 22.49, +21.7
Ge Ge Ge Ge Ge Ge Ge Ge Ge Ge Ge Ge Ge Ge Ge Ge Ge Ge Ge Ge Ge Ge Ge Ge Ge Ge Ge Ge Ga Ge Ge Ga Ge Ga Ge Ge Ge Ge Ge Ge Ge Ga Ge Ge, P3m1, ×2, 22.46, +21.6
Ge Ge Ge Ge Ge Ga Ga Ge Ge Ge Ge Ge Ge Ge Ge Ge Ge Ge Ge Ge Ge Ge Ge Ge Ge Ge Ge Ge Ga Ge Ge Ga Ge Ge Ge Ge Ge Ge Ge Ge Ge Ge Ge Ge, P3m1, ×2, 22.45, +22.2
Ge Ge Ge Ge Ge Ge Ge Ge Ge Ge Ge Ga Ge Ge Ge Ge Ge Ge Ge Ge Ge Ga Ge Ge Ge Ge Ge Ge Ge Ge Ge Ga Ge Ga Ge Ge Ge Ge Ge Ge Ge Ge Ge Ge, P3m1, ×2, 22.38, +21.2
Ge Ge Ge Ge Ge Ge Ge Ge Ge Ge Ge Ga Ge Ge Ge Ge Ge Ge Ge Ge Ge Ge Ge Ge Ge Ge Ge Ge Ge Ge Ge Ga Ga Ga Ge Ge Ge Ge Ge Ge Ge Ge Ge Ge, P3m1, ×2, 22.59, +19.1
Ge Ge Ge Ge Ge Ge Ge Ge Ge Ga Ge Ge Ge Ge Ge Ge Ge Ge Ge Ge Ge Ge Ge Ge Ga Ge Ge Ge Ge Ge Ge Ga Ge Ga Ge Ge Ge Ge Ge Ge Ge Ge Ge Ge, P3m1, ×2, 22.38, +21.3
Ge Ge Ge Ge Ge Ge Ge Ge Ge Ge Ge Ga Ge Ge Ge Ge Ge Ge Ge Ge Ge Ge Ge Ge Ge Ge Ga Ge Ga Ge Ge Ge Ge Ga Ge Ge Ge Ge Ge Ge Ge Ge Ge Ge, P3m1, ×2, 22.55, +18.3
Ge Ge Ge Ge Ge Ge Ge Ge Ge Ge Ge Ga Ge Ge Ge Ge Ge Ge Ge Ge Ge Ge Ge Ge Ge Ge Ge Ge Ge Ge Ga Ga Ge Ga Ge Ge Ge Ge Ge Ge Ge Ge Ge Ge, P3m1, ×2, 22.59, +19.8
Ge Ge Ge Ge Ge Ge Ge Ge Ge Ge Ge Ga Ga Ge Ge Ge Ge Ge Ge Ge Ge Ge Ge Ge Ge Ge Ge Ge Ga Ge Ge Ga Ge Ge Ge Ge Ge Ge Ge Ge Ge Ge Ge Ge, P3m1, ×2, 22.36, +21.9
Ge Ga Ge Ge Ge Ge Ge Ge Ge Ge Ge Ge Ge Ge Ge Ge Ge Ge Ge Ge Ge Ge Ge Ge Ge Ge Ga Ge Ge Ge Ge Ga Ge Ga Ge Ge Ge Ge Ge Ge Ge Ge Ge Ge, P3m1, ×2, 22.46, +21.5
Ge Ge Ge Ge Ge Ge Ga Ge Ge Ga Ge Ga Ge Ge Ge Ge Ge Ge Ge Ge Ge Ge Ge Ge Ge Ge Ge Ge Ge Ge Ge Ge Ge Ga Ge Ge Ge Ge Ge Ge Ge Ge Ge Ge, P3m1, ×2, 22.42, +19.6
Ge Ge Ge Ge Ge Ge Ge Ge Ga Ge Ge Ga Ge Ge Ge Ge Ge Ge Ge Ge Ge Ge Ge Ge Ge Ge Ge Ge Ge Ge Ge Ga Ge Ga Ge Ge Ge Ge Ge Ge Ge Ge Ge Ge, P3m1, ×2, 22.46, +22.2
Ge Ge Ge Ge Ge Ga Ge Ge Ge Ge Ge Ge Ge Ge Ge Ge Ge Ge Ge Ge Ge Ge Ge Ge Ge Ge Ga Ge Ge Ge Ge Ga Ge Ga Ge Ge Ge Ge Ge Ge Ge Ge Ge Ge, P3m1, ×2, 22.36, +16.9
Ge Ge Ge Ge Ge Ge Ge Ge Ge Ga Ge Ge Ge Ge Ge Ge Ge Ga Ge Ge Ge Ge Ge Ge Ge Ge Ge Ge Ge Ge Ge Ga Ge Ga Ge Ge Ge Ge Ge Ge Ge Ge Ge Ge, P3m1, ×2, 22.38, +20.9
Ge Ge Ge Ge Ge Ge Ge Ge Ge Ge Ge Ge Ge Ge Ge Ge Ge Ge Ge Ge Ge Ge Ga Ge Ge Ge Ge Ge Ga Ge Ge Ga Ge Ga Ge Ge Ge Ge Ge Ge Ge Ge Ge Ge, P3m1, ×2, 22.45, +21.6
Ge Ge Ge Ge Ge Ge Ge Ga Ge Ge Ge Ga Ge Ge Ge Ge Ge Ge Ge Ge Ge Ge Ge Ge Ge Ge Ge Ge Ge Ge Ge Ga Ge Ga Ge Ge Ge Ge Ge Ge Ge Ge Ge Ge, P3m1, ×2, 22.42, +19.5
Ge Ge Ge Ge Ge Ge Ge Ge Ge Ge Ge Ga Ge Ge Ge Ge Ge Ge Ge Ge Ge Ge Ge Ge Ge Ge Ga Ge Ga Ge Ge Ga Ge Ge Ge Ge Ge Ge Ge Ge Ge Ge Ge Ge, P3m1, ×2, 22.55, +18.3
Ge Ge Ge Ge Ge Ge Ge Ge Ge Ga Ge Ge Ge Ge Ge Ge Ge Ge Ge Ge Ge Ge Ga Ge Ge Ge Ge Ge Ga Ge Ge Ga Ge Ge Ge Ge Ge Ge Ge Ge Ge Ge Ge Ge, P3m1, ×2, 22.37, +22.6
Ge Ge Ge Ge Ge Ge Ge Ge Ge Ge Ge Ga Ge Ge Ge Ge Ge Ge Ge Ge Ge Ge Ge Ge Ge Ge Ge Ge Ge Ge Ge Ga Ge Ga Ge Ge Ge Ge Ge Ge Ga Ge Ge Ge, P3m1, ×2, 22.59, +20.1, left the framework
Ge Ge Ge Ge Ge Ge Ge Ge Ge Ge Ge Ga Ge Ge Ge Ge Ge Ge Ge Ge Ge Ge Ge Ge Ge Ge Ge Ge Ge Ga Ge Ga Ge Ga Ge Ge Ge Ge Ge Ge Ge Ge Ge Ge, P3m1, ×2, 22.60, +18.7
Ge Ge Ge Ge Ge Ge Ge Ge Ge Ge Ge Ge Ge Ge Ge Ga Ge Ge Ge Ge Ge Ge Ge Ge Ge Ge Ga Ge Ge Ge Ge Ga Ge Ga Ge Ge Ge Ge Ge Ge Ge Ge Ge Ge, P3m1, ×2, 22.46, +21.7
Ge Ge Ge Ge Ge Ge Ge Ge Ge Ge Ga Ge Ge Ge Ge Ge Ge Ge Ge Ge Ge Ge Ge Ge Ge Ge Ge Ge Ga Ge Ge Ga Ge Ga Ge Ge Ge Ge Ge Ge Ge Ge Ge Ge, P3m1, ×2, 22.36, +19.7
Ge Ge Ge Ge Ge Ge Ge Ge Ge Ge Ge Ge Ge Ge Ge Ge Ge Ge Ge Ge Ge Ge Ge Ge Ga Ge Ga Ge Ge Ge Ge Ga Ge Ga Ge Ge Ge Ge Ge Ge Ge Ge Ge Ge, P3m1, ×2, 22.46, +22.0
Ge Ge Ge Ge Ga Ge Ge Ge Ge Ga Ge Ga Ge Ge Ge Ge Ge Ge Ge Ge Ge Ge Ge Ge Ge Ge Ge Ge Ge Ge Ge Ge Ge Ga Ge Ge Ge Ge Ge Ge Ge Ge Ge Ge, P3m1, ×2, 22.41, +19.6
Ge Ga Ge Ge Ge Ge Ge Ge Ge Ga Ge Ge Ge Ge Ge Ge Ge Ge Ge Ge Ge Ge Ge Ge Ge Ge Ge Ge Ge Ge Ge Ga Ge Ga Ge Ge Ge Ge Ge Ge Ge Ge Ge Ge, P3m1, ×2, 22.38, +21.0
Ge Ge Ge Ge Ge Ge Ge Ga Ge Ge Ge Ga Ge Ge Ge Ge Ge Ge Ge Ge Ge Ge Ge Ge Ge Ge Ga Ge Ge Ge Ge Ge Ge Ga Ge Ge Ge Ge Ge Ge Ge Ge Ge Ge, P3m1, ×2, 22.41, +20.8
Ge Ge Ge Ge Ge Ge Ge Ge Ge Ga Ge Ga Ge Ge Ge Ge Ge Ge Ge Ge Ge Ge Ge Ge Ge Ge Ge Ge Ga Ge Ge Ga Ge Ge Ge Ge Ge Ge Ge Ge Ge Ge Ge Ge, P3m1, ×2, 22.33, +11.8
Ge Ge Ga Ge Ge Ge Ge Ge Ge Ge Ge Ga Ge Ge Ge Ge Ge Ge Ge Ge Ge Ge Ge Ge Ge Ge Ge Ge Ge Ge Ge Ga Ge Ga Ge Ge Ge Ge Ge Ge Ge Ge Ge Ge, P3m1, ×2, 22.37, +21.2
Ge Ge Ge Ge Ge Ge Ge Ge Ge Ge Ge Ge Ge Ge Ga Ge Ge Ge Ge Ge Ge Ge Ge Ge Ge Ge Ge Ge Ga Ge Ge Ga Ge Ga Ge Ge Ge Ge Ge Ge Ge Ge Ge Ge, P3m1, ×2, 22.46, +22.0
Ge Ge Ge Ge Ge Ge Ge Ge Ge Ge Ge Ge Ge Ge Ge Ge Ge Ge Ge Ge Ge Ge Ge Ge Ge Ge Ge Ge Ga Ge Ge Ga Ge Ga Ge Ge Ge Ge Ge Ga Ge Ge Ge Ge, P3m1, ×2, 22.46, +21.3
Ge Ge Ge Ge Ge Ge Ge Ge Ge Ge Ge Ga Ge Ge Ge Ge Ge Ge Ge Ga Ge Ge Ge Ge Ge Ge Ge Ge Ge Ge Ge Ga Ge Ga Ge Ge Ge Ge Ge Ge Ge Ge Ge Ge, P3m1, ×2, 22.59, +19.7
Ge Ge Ge Ge Ge Ge Ge Ge Ge Ge Ge Ga Ge Ge Ge Ge Ge Ge Ge Ge Ge Ge Ge Ge Ge Ge Ge Ge Ge Ge Ge Ga Ge Ga Ge Ge Ge Ga Ge Ge Ge Ge Ge Ge, P3m1, ×2, 22.59, +19.6
Ge Ge Ge Ge Ge Ge Ge Ge Ga Ge Ge Ga Ge Ge Ge Ge Ge Ge Ge Ge Ge Ge Ge Ge Ge Ge Ga Ge Ge Ge Ge Ge Ge Ga Ge Ge Ge Ge Ge Ge Ge Ge Ge Ge, P3m1, ×2, 22.36, +22.2

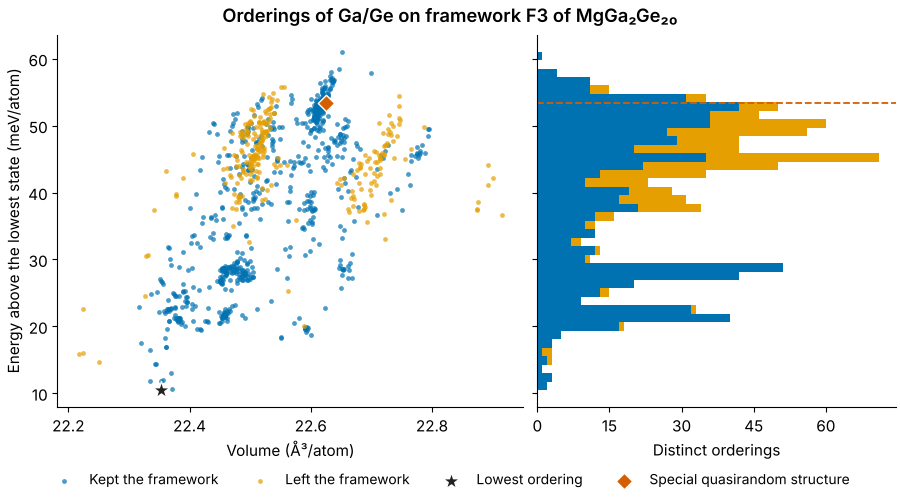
A sample of 955 orderings of Ga/Ge in the 46-atom cell of framework F3, weighted towards low energies, lies from +10.5 to +61.1 meV/atom once relaxed. The special quasirandom structure lies at +53.3. In 266 the atoms left the framework.
